# Compression and biaxial strain: Mg5Sb4S2O9, polymorph S1

The nominal charges in Mg5Sb4S2O9 are Mg +2, Sb +3, S -2 and O -2.

## Compression and biaxial strain of Mg5Sb4S2O9, polymorph S1

The elastic constants hold for small strains. These calculations go further, to see how the crystal stiffens under pressure, which of its bonds give way, and what it would cost to hold it to a substrate. They also follow its gap.

### The set-up

The settings and the unstrained structure are those of the elastic constants: VASP with plane waves up to 600 eV and r²SCAN+rVV10, in a cell of 40 atoms with a 3×2×2 k-mesh. There is no spin polarisation or spin–orbit coupling. Normal stresses first have the finite basis's offset taken off, which the strained cells put at 0.144 GPa, with tension positive, times the unstrained volume over the cell's own. The unstrained cell keeps a stress of -0.009 -0.010 -0.020 -0.011 -0.001 -0.005 GPa, with tension positive and in the order xx, yy, zz, yz, xz, xy. All pressures, stresses and energies here are counted from the unstrained cell's. A gap is the least over the k-mesh and the two k-points at which an earlier k-mesh had its edges, so an edge that moved elsewhere, or to another k-point that was equivalent before the strain, would be missed. The k-points are in the calculated cell's reciprocal vectors. A relaxation starts from a guess in the open learned potential PET-OMat, as far as that stays near the start, and DFT takes it to forces under 10 meV/Å, or 20 after eight points. One that doesn't get there may end by repeating its best geometry. For each point the listings have VASP's last cycle, its energy in eV and its stress, and then the largest force. The stress is in kbar, in the order xx, yy, zz, xy, yz, zx, and is positive in compression, so a tenth of the mean of the first three is a pressure in GPa. The unstrained cell's last point was:

```
DAV:   5    -0.458051578076E+03   -0.10334E-06   -0.82877E-07  1664   0.126E-02
   1 F= -.45805158E+03 E0= -.45805158E+03  d E =-.256061E-25
  in kB      -1.34152    -1.33556    -1.23486     0.05446     0.11126     0.00845
```

The levels, in eV, are:

```
on the mesh  k = 0.3333 0.5000 0.0000  highest filled 2.9439  lowest empty 5.8579
on the mesh  k = 0.3333 0.5000 0.5000  highest filled 2.9253  lowest empty 5.6930
at an edge   k = -0.3333 0.3333 0.0000  highest filled 2.9593  lowest empty 5.8537
at an edge   k = 0.3333 -0.3333 0.3333  highest filled 2.9198  lowest empty 5.7109
```

The gap is 5.6930 − 2.9593 = 2.7337 eV.

### Under pressure

At each pressure the cell and the atoms relax to the least enthalpy, E + PV. The cell keeps its atoms and whatever symmetry it has, so a transition that needs a larger or less symmetric one would not show. Space groups are those found within 0.01 Å.

At a target of 1.00 GPa the points were:

```
point 1
DAV:  12    -0.458003654394E+03   -0.11537E-05   -0.10453E-06  2080   0.235E-02
   1 F= -.45800365E+03 E0= -.45800365E+03  d E =-.891180E-28
  in kB       7.29896     8.04939     7.86195     0.25075    -0.03052    -0.14957
  largest force 82.2 meV/Å
point 2
DAV:  10    -0.458005051018E+03    0.13800E-05   -0.19175E-06  2064   0.298E-02
   1 F= -.45800505E+03 E0= -.45800505E+03  d E =-.425207E-25
  in kB       8.83045     8.59754     8.44479     0.10330    -0.25817     0.03246
  largest force 24.4 meV/Å
point 3
DAV:   8    -0.458004721615E+03   -0.10484E-05   -0.88927E-06  2680   0.302E-02
   1 F= -.45800472E+03 E0= -.45800472E+03  d E =-.146858E-11
  in kB       8.93060     8.69483     8.56754     0.04494    -0.20179     0.08922
  largest force 24.0 meV/Å
point 4
DAV:   8    -0.458003334990E+03    0.94828E-07   -0.18824E-06  2000   0.301E-02
   1 F= -.45800333E+03 E0= -.45800333E+03  d E =-.131089E-30
  in kB       8.80837     8.76897     8.74162     0.01249    -0.01172     0.01703
  largest force 16.4 meV/Å
point 5
DAV:   7    -0.458003054518E+03   -0.61011E-06   -0.60837E-06  2432   0.308E-02
   1 F= -.45800305E+03 E0= -.45800305E+03  d E =-.723116E-30
  in kB       8.51424     8.59503     8.72123     0.03531     0.16986    -0.01438
  largest force 7.1 meV/Å
```

The last point's cell, positions and forces are:

```
  volume of cell :      628.56
      direct lattice vectors                 reciprocal lattice vectors
     7.934057117  0.005325166 -0.004010602     0.126045782  0.022551406  0.043514790
    -1.398624026  7.832554208 -0.007915731    -0.000072140  0.127686501  0.026825257
    -3.112199835 -2.127272350 10.117310416     0.000049909  0.000108841  0.098878736

 POSITION                                       TOTAL-FORCE (eV/Angst)
 -----------------------------------------------------------------------------------
     -3.10187      3.01477      8.51827         0.001557      0.001283      0.000987
      4.20417      3.78733      6.01945        -0.001673      0.000169     -0.000494
     -0.25619      3.00323      9.51302        -0.000831      0.001332     -0.000887
     -1.10893      3.36411      6.65169         0.001069     -0.001695     -0.000677
      1.84277      3.36862      7.91514         0.001948     -0.000629     -0.000681
      3.13106      0.84238      8.60409         0.003107      0.002362      0.002998
      0.15060      0.76848      7.67976         0.002710      0.002909     -0.000244
     -2.03017      0.80657      9.72815         0.001250     -0.001339     -0.001482
      1.92599      1.73003      5.75108         0.003605      0.000471     -0.000432
      5.45340      4.90404      0.37724        -0.001250      0.001339      0.001482
      1.49724      3.98058      4.35430        -0.003605     -0.000471      0.000432
      0.29217      4.86823      1.50130        -0.003107     -0.002362     -0.002998
      3.27263      4.94213      2.42563        -0.002710     -0.002909      0.000244
      6.52511      2.69584      1.58712        -0.001557     -0.001283     -0.000987
      4.53216      2.34650      3.45370        -0.001069      0.001695      0.000677
      1.58046      2.34199      2.19025        -0.001948      0.000629      0.000681
     -0.78094      1.92328      4.08594         0.001673     -0.000169      0.000494
      3.67943      2.70738      0.59236         0.000831     -0.001332      0.000887
     -0.69931      3.91628     -0.00396        -0.000000     -0.000000      0.000000
      3.36506      2.30791      7.15713         0.000539     -0.000869      0.000745
      0.84253      3.53168      6.20573        -0.000613     -0.000353      0.001112
     -1.39655      1.89570      8.13192        -0.001060     -0.000756      0.000027
      1.31199      1.41422      9.09269         0.000518      0.000471      0.000813
     -2.25541      2.85264      5.05470        -0.000000     -0.000000      0.000000
      4.81978      3.81491      1.97346         0.001060      0.000756     -0.000027
      2.11124      4.29639      1.01270        -0.000518     -0.000471     -0.000813
      0.05818      3.40270      2.94826        -0.000539      0.000869     -0.000745
      2.58070      2.17892      3.89965         0.000613      0.000353     -0.001112
      5.15132      0.48791      6.22346         0.000529     -0.002198      0.000054
      0.75129      6.15126      6.83509         0.004170     -0.003641     -0.001169
     -1.72809      5.22270      3.88193        -0.000529      0.002198     -0.000054
      2.67194     -0.44065      3.27029        -0.004170      0.003641      0.001169
      1.28748      4.19679      9.59839         0.000355     -0.001227     -0.005032
      0.65135      0.19521      5.89745         0.006153     -0.002801      0.002069
      4.10387     -0.74289      7.98731        -0.000592     -0.000137     -0.002332
     -2.54874      4.53813      7.41838         0.002773     -0.000572      0.001265
      2.77188      5.51539      4.20793        -0.006153      0.002801     -0.002069
      2.13575      1.51381      0.50700        -0.000355      0.001227      0.005032
      5.97197      1.17248      2.68700        -0.002773      0.000572     -0.001265
     -0.68064      6.45350      2.11807         0.000592      0.000137      0.002332
 -----------------------------------------------------------------------------------
    total drift:                                0.000000      0.000000     -0.000000
```

The levels, in eV, are:

```
on the mesh  k = 0.3333 0.5000 0.0000  highest filled 3.1926  lowest empty 6.0446
on the mesh  k = 0.3333 0.5000 0.5000  highest filled 3.1673  lowest empty 5.8884
at an edge   k = -0.3333 0.3333 0.0000  highest filled 3.2073  lowest empty 6.0341
at an edge   k = 0.3333 -0.3333 0.3333  highest filled 3.1653  lowest empty 5.9041
```

The gap is 5.8884 − 3.2073 = 2.6811 eV.

At a target of 3.00 GPa the points were:

```
point 1
DAV:  10    -0.457702489993E+03   -0.11729E-05   -0.49461E-06  2352   0.356E-02
   1 F= -.45770249E+03 E0= -.45770249E+03  d E =-.160160E-15
  in kB      25.24460    26.06880    26.99728     0.36896     0.91217     0.12959
  largest force 117.8 meV/Å
point 2
DAV:  12    -0.457689003445E+03    0.83190E-06   -0.27967E-06  2104   0.338E-02
   1 F= -.45768900E+03 E0= -.45768900E+03  d E =-.372633E-25
  in kB      28.64878    28.28779    28.86427     0.14412     0.12048     0.16658
  largest force 22.6 meV/Å
point 3
DAV:   9    -0.457692179984E+03    0.95220E-06   -0.15181E-05  2928   0.382E-02
   1 F= -.45769218E+03 E0= -.45769218E+03  d E =-.163961E-20
  in kB      28.78185    28.71981    28.91945     0.06750     0.15873     0.05481
  largest force 12.3 meV/Å
point 4
DAV:   8    -0.457695198565E+03    0.84586E-06   -0.16025E-05  2752   0.272E-02
   1 F= -.45769520E+03 E0= -.45769520E+03  d E =-.122124E-16
  in kB      28.52261    28.55555    28.62401     0.04663     0.13904     0.01179
  largest force 11.7 meV/Å
point 5
DAV:   7    -0.457694237487E+03    0.60426E-06   -0.72837E-06  2400   0.341E-02
   1 F= -.45769424E+03 E0= -.45769424E+03  d E =-.365901E-14
  in kB      28.62405    28.60000    28.71463     0.06842     0.10224     0.03486
  largest force 4.7 meV/Å
```

The last point's cell, positions and forces are:

```
  volume of cell :      603.35
      direct lattice vectors                 reciprocal lattice vectors
     7.872011313  0.013184602 -0.008043094     0.127038763  0.023031307  0.044042745
    -1.379784732  7.650114487 -0.020570656    -0.000191104  0.130755943  0.027301857
    -3.095222563 -2.097737241 10.024962684     0.000101532  0.000286782  0.099842352

 POSITION                                       TOTAL-FORCE (eV/Angst)
 -----------------------------------------------------------------------------------
     -3.08317      2.97185      8.44680        -0.002143      0.001715      0.000491
      4.15897      3.74054      5.94880        -0.001763      0.001227     -0.001124
     -0.27661      2.94406      9.43272         0.000763      0.000383      0.003997
     -1.10079      3.29190      6.58156        -0.001063      0.001495     -0.000282
      1.82107      3.28328      7.86552         0.000745      0.001829     -0.000291
      3.11038      0.79975      8.52329        -0.000595      0.002817     -0.001727
      0.13166      0.70811      7.60408        -0.001983      0.004096     -0.001282
     -2.03491      0.71571      9.59420         0.001561      0.001436     -0.000011
      1.91296      1.67735      5.70214        -0.001205      0.000193     -0.002147
      5.43191      4.84985      0.40215        -0.001561     -0.001436      0.000011
      1.48404      3.88821      4.29421         0.001205     -0.000193      0.002147
      0.28663      4.76581      1.47306         0.000595     -0.002817      0.001727
      3.26534      4.85745      2.39227         0.001983     -0.004096      0.001282
      6.48018      2.59371      1.54955         0.002143     -0.001715     -0.000491
      4.49779      2.27366      3.41479         0.001063     -0.001495      0.000282
      1.57594      2.28228      2.13083        -0.000745     -0.001829      0.000291
     -0.76197      1.82503      4.04755         0.001763     -0.001227      0.001124
      3.67362      2.62151      0.56363        -0.000763     -0.000383     -0.003997
     -0.68989      3.82506     -0.01029        -0.000000     -0.000000     -0.000000
      3.34473      2.25609      7.08459        -0.000002      0.000038      0.000066
      0.84109      3.45015      6.14406        -0.000272      0.000098      0.000149
     -1.39647      1.84363      8.04555         0.000068      0.000656      0.000142
      1.29948      1.38518      8.98296         0.000081     -0.000012     -0.000467
     -2.23750      2.77619      5.00220        -0.000000     -0.000000      0.000000
      4.79348      3.72193      1.95080        -0.000068     -0.000656     -0.000142
      2.09752      4.18038      1.01339        -0.000081      0.000012      0.000467
      0.05228      3.30947      2.91176         0.000002     -0.000038     -0.000066
      2.55591      2.11542      3.85229         0.000272     -0.000098     -0.000149
      5.11954      0.45406      6.14899         0.001413      0.000969      0.001537
      0.76140      5.97255      6.76787         0.000376      0.002443      0.000120
     -1.72254      5.11150      3.84736        -0.001413     -0.000969     -0.001537
      2.63560     -0.40699      3.22848        -0.000376     -0.002443     -0.000120
      1.25333      4.14866      9.52643        -0.001347     -0.002018      0.001488
      0.62968      0.15185      5.81735        -0.000529      0.004411     -0.000707
      4.10641     -0.77109      7.93117         0.000866      0.000902      0.000632
     -2.51932      4.48729      7.34496        -0.001130      0.000254     -0.000257
      2.76732      5.41372      4.17900         0.000529     -0.004411      0.000707
      2.14367      1.41690      0.46992         0.001347      0.002018     -0.001488
      5.91632      1.07827      2.65139         0.001130     -0.000254      0.000257
     -0.70940      6.33665      2.06518        -0.000866     -0.000902     -0.000632
 -----------------------------------------------------------------------------------
    total drift:                               -0.000000      0.000000      0.000000
```

The levels, in eV, are:

```
on the mesh  k = 0.3333 0.5000 0.0000  highest filled 3.6342  lowest empty 6.3530
on the mesh  k = 0.3333 0.5000 0.5000  highest filled 3.5992  lowest empty 6.2296
at an edge   k = -0.3333 0.3333 0.0000  highest filled 3.6466  lowest empty 6.3242
at an edge   k = 0.3333 -0.3333 0.3333  highest filled 3.6014  lowest empty 6.2283
```

The gap is 6.2283 − 3.6466 = 2.5817 eV.

At a target of 7.00 GPa the points were:

```
point 1
DAV:  10    -0.456669514107E+03   -0.14600E-05   -0.12190E-05  2712   0.400E-02
   1 F= -.45666951E+03 E0= -.45666951E+03  d E =-.198452E-15
  in kB      62.52681    62.92768    65.13973     0.34227     0.53758     0.32982
  largest force 163.4 meV/Å
point 2
DAV:  11    -0.456583956649E+03   -0.32222E-06   -0.18293E-05  3064   0.343E-02
   1 F= -.45658396E+03 E0= -.45658396E+03  d E =-.448430E-25
  in kB      68.40603    68.26823    68.73481     0.05423     0.04047     0.17527
  largest force 32.7 meV/Å
point 3
DAV:  11    -0.456564288711E+03    0.25499E-06   -0.33851E-06  2176   0.306E-02
   1 F= -.45656429E+03 E0= -.45656429E+03  d E =-.194889E-20
  in kB      68.99569    68.92887    69.00119     0.05222     0.21551    -0.05653
  largest force 14.6 meV/Å
point 4
DAV:   8    -0.456574114682E+03    0.11146E-05   -0.19524E-05  3296   0.321E-02
   1 F= -.45657411E+03 E0= -.45657411E+03  d E =-.146378E-17
  in kB      68.48616    68.48773    68.61629     0.06717     0.11465     0.01544
  largest force 15.7 meV/Å
point 5
DAV:   7    -0.456575728223E+03    0.82771E-07   -0.56611E-06  2264   0.321E-02
   1 F= -.45657573E+03 E0= -.45657573E+03  d E =-.353777E-16
  in kB      68.36629    68.36446    68.48066     0.04494     0.09669     0.01888
  largest force 6.5 meV/Å
```

The last point's cell, positions and forces are:

```
  volume of cell :      566.77
      direct lattice vectors                 reciprocal lattice vectors
     7.771053346  0.029185492 -0.006631366     0.128632418  0.023536589  0.044683184
    -1.345836753  7.387869794 -0.017165674    -0.000484661  0.135332997  0.027662063
    -3.058299618 -2.028967890  9.872874269     0.000085557  0.000251108  0.101365734

 POSITION                                       TOTAL-FORCE (eV/Angst)
 -----------------------------------------------------------------------------------
     -3.03661      2.91876      8.34087        -0.001383      0.000815     -0.000024
      4.09897      3.68912      5.85847        -0.001145      0.001622     -0.000967
     -0.29434      2.87000      9.30081         0.000471      0.000668      0.002306
     -1.07210      3.20078      6.47638        -0.001336      0.000667     -0.000096
      1.80355      3.18152      7.79251        -0.000186      0.002275     -0.000601
      3.08167      0.76096      8.41481        -0.000962      0.001318     -0.000483
      0.11366      0.62443      7.50296        -0.002829      0.002421     -0.000430
     -2.04543      0.57897      9.38324        -0.000182      0.002460     -0.000004
      1.90198      1.61365      5.63794        -0.001670      0.001160     -0.001510
      5.41235      4.80911      0.46583         0.000182     -0.002460      0.000004
      1.46494      3.77444      4.21114         0.001670     -0.001160      0.001510
      0.28524      4.62713      1.43427         0.000962     -0.001318      0.000483
      3.25326      4.76366      2.34611         0.002829     -0.002421      0.000430
      6.40353      2.46933      1.50821         0.001383     -0.000815      0.000024
      4.43902      2.18731      3.37270         0.001336     -0.000667      0.000096
      1.56337      2.20657      2.05656         0.000186     -0.002275      0.000601
     -0.73205      1.69897      3.99060         0.001145     -0.001622      0.000967
      3.66125      2.51809      0.54827        -0.000471     -0.000668     -0.002306
     -0.67292      3.69393     -0.00858         0.000000      0.000000      0.000000
      3.32394      2.19614      6.98344        -0.000104     -0.000508      0.000543
      0.85052      3.34371      6.05498        -0.000143      0.000121      0.000044
     -1.38420      1.77844      7.91424         0.000217     -0.000075      0.000024
      1.28450      1.35712      8.82029        -0.000268     -0.000423     -0.000842
     -2.20207      2.67945      4.92785        -0.000000     -0.000000      0.000000
      4.75112      3.60965      1.93483        -0.000217      0.000075     -0.000024
      2.08242      4.03097      1.02879         0.000268      0.000423      0.000842
      0.04298      3.19195      2.86564         0.000104      0.000508     -0.000543
      2.51640      2.04438      3.79409         0.000143     -0.000121     -0.000044
      5.08035      0.42777      6.05751        -0.002362      0.001133     -0.001407
      0.81306      5.75523      6.68922        -0.003221      0.000076     -0.001449
     -1.71344      4.96031      3.79156         0.002362     -0.001133      0.001407
      2.55386     -0.36714      3.15986         0.003221     -0.000076      0.001449
      1.19870      4.11102      9.40351         0.002512     -0.001548      0.005080
      0.61256      0.09632      5.70773        -0.004028      0.002522     -0.004492
      4.13976     -0.77740      7.88191        -0.002604      0.001542     -0.001250
     -2.45734      4.42457      7.23910        -0.001558      0.004073     -0.001529
      2.75436      5.29177      4.14135         0.004028     -0.002522      0.004492
      2.16821      1.27707      0.44557        -0.002512      0.001548     -0.005080
      5.82426      0.96352      2.60998         0.001558     -0.004073      0.001529
     -0.77285      6.16549      1.96716         0.002604     -0.001542      0.001250
 -----------------------------------------------------------------------------------
    total drift:                                0.000000     -0.000000      0.000000
```

The levels, in eV, are:

```
on the mesh  k = 0.3333 0.5000 0.0000  highest filled 4.3914  lowest empty 6.7728
on the mesh  k = 0.3333 0.0000 0.0000  highest filled 4.2139  lowest empty 6.6251
at an edge   k = -0.3333 0.3333 0.0000  highest filled 4.4023  lowest empty 6.7060
at an edge   k = 0.3333 -0.3333 0.3333  highest filled 4.3499  lowest empty 6.6714
```

The gap is 6.6251 − 4.4023 = 2.2228 eV.

Together, the points are:

| pressure (GPa) | volume (Å³/atom) | energy (meV/atom) | a, b, c (Å) | space group | gap (eV) | Mg–O (Å) | Sb–O (Å) | Sb–S (Å) |
| --- | --- | --- | --- | --- | --- | --- | --- | --- |
| 0.000 | 16.112 | 0.00 | 7.9689, 8.0782, 10.8500 | P-1 | 2.734 | 2.0643 | 1.9720 | 2.4782 |
| 0.995 | 15.714 | 1.21 | 7.9341, 7.9565, 10.7968 | P-1 | 2.681 | 2.0587 | 1.9707 | 2.4748 |
| 3.005 | 15.084 | 8.93 | 7.8720, 7.7736, 10.6996 | P-1 | 2.582 | 2.0485 | 1.9689 | 2.4666 |
| 6.990 | 14.169 | 36.90 | 7.7711, 7.5095, 10.5330 | P-1 | 2.223 | 2.0332 | 1.9673 | 2.4542 |

By 6.99 GPa the crystal's lengths have changed by -4.19% on average, and its mean bond lengths by -1.51% for Mg–O, -0.23% for Sb–O and -0.97% for Sb–S. The columns of bonds follow the same pairs of atoms at every pressure, those that at rest are within 1.2 times an atom's nearest distance and under 1 Å longer than the sum of the covalent radii, or else under 1.1 times that sum, counting only a cation's distances to anions. No kind of bond shortens nearly as much as the cell, so the volume is lost largely by bending or from the spaces between the polyhedra.

The Birch–Murnaghan equation of third order is P = (3K/2)(x⁷ − x⁵)[1 + (3/4)(K′ − 4)(x² − 1)], with x = (V₀/V)^(1/3). With V₀ held at 16.112 Å³/atom, a fit to 4 points gives K = 37.5 ± 0.4 GPa and K′ = 5.80 ± 0.19, where the error bars are the standard errors of the fit. It returns the pressures 0.000 1.010 2.996 6.992 GPa, and misses none by more than 0.015. A single crystal under pressure has the same stress everywhere, so K should equal Reuss's bound from the elastic tensor, which is 35.7 GPa.

The parabola through the three points nearest to zero pressure gives the gap a slope of -54.0 ± 20.1 meV/GPa. Against the logarithm of the volume the slope, which is the gap's deformation potential, is +1.98 ± 1.31 eV. The error bar is the largest change as further points join the fit.

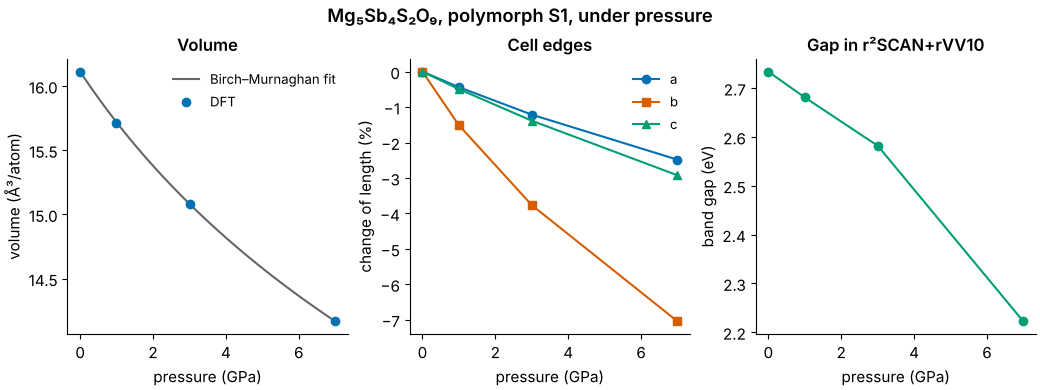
The volume of polymorph S1 against pressure (left), and the change in its cell's edges (middle) and its gap in DFT (right). That is the conventional P-1 cell of these runs, whose a, b and c at rest are 7.97, 8.08 and 10.85 Å. At 6.99 GPa the volume is 12.1% smaller than at rest.

### As a strained film

The (0 0 1) planes are the lattice's most widely spaced, with the normal (0.00, 0.00, 1.00), and are the one orientation tried for a film. That plane is stretched or squeezed equally in all directions, as a substrate would hold it, with a positive misfit for a stretch, while the atoms, the thickness and the tilt of the cell's third axis relax. The cell is bulk crystal, with no surface or interface.

At a misfit of -2.0% the points were:

```
point 1
DAV:  12    -0.457901479484E+03   -0.31956E-06   -0.30684E-06  2192   0.306E-02
   1 F= -.45790148E+03 E0= -.45790148E+03  d E =-.239607E-24
  in kB      21.64755    10.48465    -3.20772     1.27937     0.25415    -0.23283
  largest force 111.9 meV/Å
point 2
DAV:  10    -0.457905173250E+03    0.30962E-06   -0.24208E-06  2072   0.365E-02
   1 F= -.45790517E+03 E0= -.45790517E+03  d E =-.365347E-17
  in kB      23.86316    11.05829    -1.09327     0.69247     0.03026     0.03137
  largest force 14.1 meV/Å
point 3
DAV:   7    -0.457905449811E+03    0.15362E-05   -0.65498E-06  2400   0.319E-02
   1 F= -.45790545E+03 E0= -.45790545E+03  d E =-.251695E-15
  in kB      23.51427    11.04238    -1.40981     0.76102     0.10754     0.01711
  largest force 9.0 meV/Å
```

The last point's cell, positions and forces are:

```
  volume of cell :      625.87
      direct lattice vectors                 reciprocal lattice vectors
     7.809502563 -0.000702827  0.009255808     0.128000694  0.022769578  0.042595689
    -1.382558649  7.794944035 -0.012187057    -0.000019766  0.128326088  0.026421518
    -3.044554986 -2.117195674 10.280683525    -0.000115264  0.000131622  0.097262769

 POSITION                                       TOTAL-FORCE (eV/Angst)
 -----------------------------------------------------------------------------------
     -3.03722      3.00088      8.64347         0.000342     -0.000175      0.000990
      4.13981      3.76491      6.14538         0.001063      0.001712     -0.000271
     -0.24981      2.98546      9.66277         0.000298     -0.001115      0.001211
     -1.06181      3.32656      6.74797         0.000904      0.000452      0.000307
      1.82827      3.34049      8.05394         0.000599      0.001097     -0.000019
      3.10757      0.81518      8.76126        -0.001191      0.000821     -0.000082
      0.17077      0.72454      7.84051         0.000879      0.001939      0.001222
     -1.98302      0.79074      9.89648         0.000547     -0.000709     -0.000871
      1.90158      1.71972      5.86283         0.000613      0.000018      0.000592
      5.36541      4.88630      0.38127        -0.000547      0.000709      0.000871
      1.48081      3.95733      4.41493        -0.000613     -0.000018     -0.000592
      0.27482      4.86187      1.51649         0.001191     -0.000821      0.000082
      3.21162      4.95251      2.43724        -0.000879     -0.001939     -0.001222
      6.41961      2.67617      1.63428        -0.000342      0.000175     -0.000990
      4.44420      2.35049      3.52978        -0.000904     -0.000452     -0.000307
      1.55411      2.33656      2.22382        -0.000599     -0.001097      0.000019
     -0.75742      1.91214      4.13237        -0.001063     -0.001712      0.000271
      3.63220      2.69159      0.61498        -0.000298      0.001115     -0.001211
     -0.69128      3.89747     -0.00609        -0.000000     -0.000000      0.000000
      3.33163      2.27009      7.28987        -0.000041     -0.000206     -0.000327
      0.87904      3.52794      6.30337         0.000332     -0.000021     -0.000520
     -1.35662      1.87871      8.27215        -0.000292      0.000234      0.000104
      1.30340      1.39553      9.26089         0.000179      0.000167      0.000206
     -2.21356      2.83887      5.13425        -0.000000     -0.000000      0.000000
      4.73901      3.79833      2.00560         0.000292     -0.000234     -0.000104
      2.07899      4.28152      1.01686        -0.000179     -0.000167     -0.000206
      0.05076      3.40696      2.98788         0.000041      0.000206      0.000327
      2.50335      2.14911      3.97438        -0.000332      0.000021      0.000520
      5.09681      0.47425      6.34991         0.000410      0.000543      0.000184
      0.76917      6.10387      6.93005        -0.000984      0.000114      0.002079
     -1.71442      5.20279      3.92785        -0.000410     -0.000543     -0.000184
      2.61322     -0.42683      3.34770         0.000984     -0.000114     -0.002079
      1.28885      4.18307      9.73229         0.000574      0.001074      0.004075
      0.63308      0.18122      6.03789        -0.005276      0.003519     -0.006390
      4.08140     -0.76127      8.12777         0.003262     -0.000772      0.001310
     -2.48289      4.51357      7.52629        -0.001864      0.002871     -0.000561
      2.74931      5.49582      4.23986         0.005276     -0.003519      0.006390
      2.09354      1.49397      0.54546        -0.000574     -0.001074     -0.004075
      5.86528      1.16347      2.75147         0.001864     -0.002871      0.000561
     -0.69901      6.43831      2.14998        -0.003262      0.000772     -0.001310
 -----------------------------------------------------------------------------------
    total drift:                                0.000000     -0.000000     -0.000000
```

The levels, in eV, are:

```
on the mesh  k = 0.3333 0.5000 0.0000  highest filled 3.2210  lowest empty 6.0844
on the mesh  k = 0.3333 0.5000 0.5000  highest filled 3.1933  lowest empty 5.9229
at an edge   k = -0.3333 0.3333 0.0000  highest filled 3.2448  lowest empty 6.0715
at an edge   k = 0.3333 -0.3333 0.3333  highest filled 3.2065  lowest empty 5.9509
```

The gap is 5.9229 − 3.2448 = 2.6781 eV.

At a misfit of +2.0% the points were:

```
point 1
DAV:  10    -0.457835236953E+03   -0.31490E-07   -0.10884E-05  2640   0.387E-02
   1 F= -.45783524E+03 E0= -.45783524E+03  d E =-.111506E-33
  in kB     -11.78194    -1.14109     0.83055     0.66694    -0.41376     0.03035
  largest force 146.9 meV/Å
point 2
DAV:  12    -0.457858211557E+03    0.35926E-06   -0.18928E-05  2976   0.393E-02
   1 F= -.45785821E+03 E0= -.45785821E+03  d E =-.120443E-24
  in kB     -12.99201    -1.81153    -1.28753    -0.82177    -0.10420     0.08273
  largest force 86.4 meV/Å
point 3
DAV:  11    -0.457868069296E+03    0.11113E-06   -0.80905E-06  2496   0.312E-02
   1 F= -.45786807E+03 E0= -.45786807E+03  d E =-.109444E-22
  in kB     -13.82434    -2.31587    -1.61108    -0.39826    -0.15375     0.02830
  largest force 43.1 meV/Å
point 4
DAV:  14    -0.457882453277E+03   -0.63239E-07   -0.85023E-07  1880   0.173E-02
   1 F= -.45788245E+03 E0= -.45788245E+03  d E =-.333099E-20
  in kB     -16.35025    -3.94388    -1.62031    -0.12497    -0.05262    -0.05202
  largest force 66.9 meV/Å
point 5
DAV:  14    -0.457907802635E+03    0.32975E-06   -0.32255E-06  2312   0.223E-02
   1 F= -.45790780E+03 E0= -.45790780E+03  d E =-.497004E-21
  in kB     -20.79995    -7.51262    -1.61891     0.07988     0.37533     0.05784
  largest force 103.6 meV/Å
point 6
DAV:  14    -0.457907155710E+03    0.87941E-07   -0.58947E-06  2544   0.274E-02
   1 F= -.45790716E+03 E0= -.45790716E+03  d E =-.214915E-23
  in kB     -25.14433   -12.18118    -1.90231    -0.07467     0.95891     0.50581
  largest force 142.5 meV/Å
point 7
DAV:  13    -0.457922879314E+03    0.15471E-05   -0.68672E-06  2552   0.273E-02
   1 F= -.45792288E+03 E0= -.45792288E+03  d E =-.414953E-19
  in kB     -21.19389    -8.34326    -0.18487    -0.14713    -0.20971     0.11404
  largest force 60.2 meV/Å
point 8
DAV:  12    -0.457927338502E+03    0.47033E-06   -0.13146E-06  1944   0.221E-02
   1 F= -.45792734E+03 E0= -.45792734E+03  d E =-.204970E-20
  in kB     -22.69456    -9.71929    -1.76261    -0.66154    -0.15307     0.11768
  largest force 38.8 meV/Å
point 9
DAV:   8    -0.457927594384E+03    0.16904E-06   -0.30967E-06  2104   0.358E-02
   1 F= -.45792759E+03 E0= -.45792759E+03  d E =-.952286E-20
  in kB     -22.36637    -9.34545    -1.04674    -0.72505     0.16027     0.06055
  largest force 13.4 meV/Å
```

The last point's cell, positions and forces are:

```
  volume of cell :      663.04
      direct lattice vectors                 reciprocal lattice vectors
     8.128234848 -0.000555055 -0.004993795     0.123056280  0.021743457  0.043708819
    -1.438835875  8.111781901  0.015548490     0.000024755  0.123230889  0.026595847
    -3.187905060 -2.169280611 10.054250115     0.000061082 -0.000179772  0.099441006

 POSITION                                       TOTAL-FORCE (eV/Angst)
 -----------------------------------------------------------------------------------
     -3.17883      3.09791      8.47917         0.000922     -0.002254     -0.002552
      4.32469      3.87636      5.98409         0.000765      0.000441      0.000454
     -0.22967      3.10558      9.45794        -0.000539      0.000145     -0.005696
     -1.16275      3.49920      6.63660         0.003632     -0.004093     -0.002144
      1.89062      3.51636      7.83191        -0.000371     -0.000164      0.002959
      3.18486      0.94224      8.54664         0.000535     -0.001213      0.001401
      0.17331      0.92708      7.58427        -0.004786     -0.011583      0.004680
     -2.05980      0.93222      9.70570        -0.002217     -0.001326      0.001516
      1.99542      1.81130      5.68686        -0.004453      0.002513      0.001540
      5.56130      5.00973      0.35910         0.002217      0.001326     -0.001516
      1.50607      4.13064      4.37794         0.004453     -0.002513     -0.001540
      0.31664      4.99971      1.51816        -0.000535      0.001213     -0.001401
      3.32818      5.01486      2.48053         0.004786      0.011583     -0.004680
      6.68032      2.84404      1.58563        -0.000922      0.002254      0.002552
      4.66424      2.44274      3.42820        -0.003632      0.004093      0.002144
      1.61087      2.42559      2.23289         0.000371      0.000164     -0.002959
     -0.82320      2.06558      4.08072        -0.000765     -0.000441     -0.000454
      3.73117      2.83637      0.60686         0.000539     -0.000145      0.005696
     -0.71942      4.05589      0.00777        -0.000000     -0.000000     -0.000000
      3.43228      2.42054      7.11510        -0.001195      0.000204      0.000427
      0.80837      3.59578      6.18229        -0.001547     -0.006298      0.001031
     -1.42874      1.98683      8.08572        -0.001327      0.001213      0.000643
      1.33940      1.48040      9.05094         0.005807     -0.000071      0.005856
     -2.31337      2.97125      5.03490        -0.000000     -0.000000     -0.000000
      4.93023      3.95512      1.97908         0.001327     -0.001213     -0.000643
      2.16209      4.46155      1.01386        -0.005807      0.000071     -0.005856
      0.06921      3.52141      2.94971         0.001195     -0.000204     -0.000427
      2.69313      2.34617      3.88251         0.001547      0.006298     -0.001031
      5.25336      0.55460      6.19458        -0.000773      0.000319      0.001763
      0.73224      6.47231      6.83370         0.000045     -0.000873      0.004747
     -1.75186      5.38734      3.87023         0.000773     -0.000319     -0.001763
      2.76925     -0.53037      3.23111        -0.000045      0.000873     -0.004747
      1.33242      4.28582      9.54358        -0.001716      0.000896     -0.006197
      0.72516      0.26877      5.84137        -0.001762      0.004376     -0.006244
      4.13459     -0.66849      7.92613         0.001238     -0.001859      0.003094
     -2.63980      4.63793      7.39568        -0.004029      0.001488     -0.004256
      2.77634      5.67318      4.22344         0.001762     -0.004376      0.006244
      2.16908      1.65612      0.52123         0.001716     -0.000896      0.006197
      6.14129      1.30402      2.66912         0.004029     -0.001488      0.004256
     -0.63310      6.61044      2.13867        -0.001238      0.001859     -0.003094
 -----------------------------------------------------------------------------------
    total drift:                               -0.000000     -0.000000      0.000000
```

The levels, in eV, are:

```
on the mesh  k = 0.3333 0.5000 0.0000  highest filled 2.6937  lowest empty 5.6334
on the mesh  k = 0.3333 0.5000 0.5000  highest filled 2.6863  lowest empty 5.4787
at an edge   k = -0.3333 0.3333 0.0000  highest filled 2.7028  lowest empty 5.6410
at an edge   k = 0.3333 -0.3333 0.3333  highest filled 2.6634  lowest empty 5.4903
```

The gap is 5.4787 − 2.7028 = 2.7759 eV.

The stress that the unstrained cell keeps does work on any strain, which would favour one sign. So the strain energy is the energy less V₀ σ₀:ε, where ε is the whole strain of the relaxed cell. Together, the points are:

| misfit (%) | energy (meV/atom) | strain energy (meV/atom) | from the elastic tensor (meV/atom) | mean tension in the plane (GPa) | strain along the normal (%) | space group | gap (eV) |
| --- | --- | --- | --- | --- | --- | --- | --- |
| -2.0 | 3.65 | 3.63 | 3.37 | -1.866 | 1.11 | P-1 | 2.678 |
| 0.0 | 0.00 | 0.00 | 0.00 | 0.000 | 0.00 | P-1 | 2.734 |
| 2.0 | 3.10 | 3.12 | 3.37 | 1.456 | -1.12 | P-1 | 2.776 |

The elastic tensor gives this plane a biaxial modulus M of 83.8 GPa, an energy of M e² per volume, and a strain along the normal of -0.54 e. The strain energies depart from that as the response stops being linear.

A strain can split a band edge or change which band it is, so the gap's slope is given for each side, from the unstrained point and the nearest other. For each 1% by which the misfit rises it is +28 meV when squeezed and +21 meV when stretched.

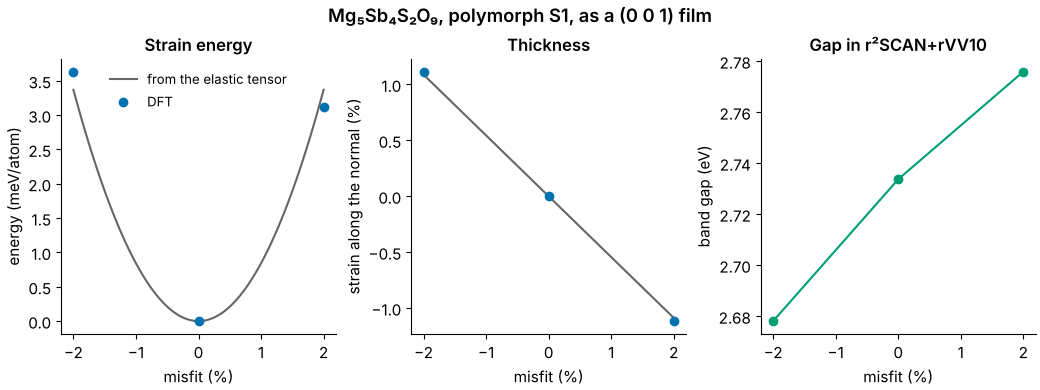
The strain energy of polymorph S1 when its (0 0 1) plane is stretched or squeezed equally in all directions (left), and its strain along the normal (middle) and its gap in DFT (right). The grey lines are what the elastic tensor predicts.

### How far to trust it

The error bars are those of the fits, and leave out the functional's error and the effect of temperature. These runs follow this polymorph alone, in its own cell and symmetry, so they would miss most transitions. These gaps are those of r²SCAN+rVV10, which are usually too small, so their changes mean more than their sizes.



Further known sources of error: the mesh of k-points or wave vectors.
